# Valence photoemission: PoPtO3, polymorph S1 (part 2 of 2)

Calculated with VASP (r²SCAN).

The nominal charges in PoPtO3 are Po +2, Pt +4 and O -2.

## PoO2, a competing phase

The filled states of r²SCAN, per eV and atom, summed from VASP's projections with a Gaussian of standard deviation 0.15 eV, and the two spectra in barns per eV and atom, are below. Rows with next to no filled states are left out.

| Binding energy (eV) | O s | O p | Po s | Po p | Po d | Po f | At 1.5 keV | At 6 keV |
| --- | --- | --- | --- | --- | --- | --- | --- | --- |
| -0.4 | 0.000 | 0.002 | 0.000 | 0.000 | 0.000 | 0.000 | 11 | 0.616 |
| -0.2 | 0.000 | 0.046 | 0.009 | 0.002 | 0.001 | 0.001 | 39 | 2.18 |
| 0.0 | 0.001 | 0.234 | 0.045 | 0.013 | 0.003 | 0.004 | 84.1 | 4.67 |
| 0.2 | 0.002 | 0.348 | 0.065 | 0.021 | 0.005 | 0.006 | 123 | 6.74 |
| 0.4 | 0.003 | 0.351 | 0.059 | 0.023 | 0.005 | 0.006 | 141 | 7.59 |
| 0.6 | 0.004 | 0.414 | 0.062 | 0.023 | 0.007 | 0.007 | 141 | 7.33 |
| 0.8 | 0.003 | 0.366 | 0.046 | 0.016 | 0.007 | 0.006 | 121 | 5.94 |
| 1.0 | 0.002 | 0.251 | 0.018 | 0.008 | 0.005 | 0.004 | 101 | 4.29 |
| 1.2 | 0.002 | 0.414 | 0.006 | 0.007 | 0.008 | 0.007 | 115 | 4.02 |
| 1.4 | 0.002 | 0.784 | 0.007 | 0.011 | 0.018 | 0.014 | 164 | 5.33 |
| 1.6 | 0.003 | 0.956 | 0.009 | 0.016 | 0.027 | 0.017 | 212 | 7.04 |
| 1.8 | 0.003 | 0.909 | 0.010 | 0.020 | 0.031 | 0.016 | 231 | 7.96 |
| 2.0 | 0.003 | 0.742 | 0.008 | 0.020 | 0.030 | 0.012 | 214 | 7.64 |
| 2.2 | 0.003 | 0.482 | 0.006 | 0.019 | 0.021 | 0.007 | 173 | 6.51 |
| 2.4 | 0.004 | 0.283 | 0.004 | 0.025 | 0.012 | 0.004 | 139 | 5.72 |
| 2.6 | 0.007 | 0.291 | 0.003 | 0.044 | 0.010 | 0.004 | 132 | 5.9 |
| 2.8 | 0.008 | 0.304 | 0.004 | 0.057 | 0.011 | 0.005 | 134 | 6.34 |
| 3.0 | 0.007 | 0.252 | 0.003 | 0.054 | 0.009 | 0.004 | 131 | 6.39 |
| 3.2 | 0.006 | 0.221 | 0.002 | 0.053 | 0.008 | 0.003 | 128 | 6.37 |
| 3.4 | 0.007 | 0.231 | 0.002 | 0.062 | 0.009 | 0.004 | 129 | 6.56 |
| 3.6 | 0.006 | 0.225 | 0.002 | 0.066 | 0.008 | 0.004 | 129 | 6.71 |
| 3.8 | 0.006 | 0.203 | 0.002 | 0.065 | 0.007 | 0.003 | 127 | 6.76 |
| 4.0 | 0.006 | 0.200 | 0.002 | 0.070 | 0.006 | 0.003 | 130 | 7.1 |
| 4.2 | 0.007 | 0.223 | 0.003 | 0.083 | 0.006 | 0.004 | 144 | 7.97 |
| 4.4 | 0.010 | 0.268 | 0.004 | 0.102 | 0.008 | 0.004 | 161 | 8.93 |
| 4.6 | 0.009 | 0.255 | 0.004 | 0.099 | 0.008 | 0.004 | 169 | 9.39 |
| 4.8 | 0.008 | 0.245 | 0.004 | 0.100 | 0.007 | 0.003 | 169 | 9.51 |
| 5.0 | 0.008 | 0.246 | 0.003 | 0.106 | 0.007 | 0.003 | 169 | 9.58 |
| 5.2 | 0.007 | 0.236 | 0.003 | 0.106 | 0.006 | 0.003 | 166 | 9.57 |
| 5.4 | 0.006 | 0.215 | 0.003 | 0.101 | 0.005 | 0.002 | 167 | 9.72 |
| 5.6 | 0.007 | 0.251 | 0.003 | 0.123 | 0.006 | 0.003 | 168 | 9.87 |
| 5.8 | 0.006 | 0.237 | 0.003 | 0.118 | 0.006 | 0.002 | 148 | 8.77 |
| 6.0 | 0.003 | 0.138 | 0.001 | 0.070 | 0.003 | 0.001 | 100 | 5.96 |
| 6.2 | 0.001 | 0.042 | 0.000 | 0.022 | 0.001 | 0.000 | 48.4 | 2.89 |
| 6.4 | 0.000 | 0.006 | 0.000 | 0.003 | 0.000 | 0.000 | 15.9 | 0.955 |
| 8.6 | 0.001 | 0.000 | 0.001 | 0.000 | 0.000 | 0.000 | 2.65 | 0.158 |
| 8.8 | 0.001 | 0.000 | 0.003 | 0.000 | 0.000 | 0.000 | 6.26 | 0.374 |
| 9.0 | 0.003 | 0.000 | 0.008 | 0.000 | 0.000 | 0.000 | 12.4 | 0.742 |
| 9.2 | 0.005 | 0.001 | 0.013 | 0.000 | 0.000 | 0.000 | 20.3 | 1.22 |
| 9.4 | 0.008 | 0.002 | 0.021 | 0.001 | 0.000 | 0.000 | 27.5 | 1.66 |
| 9.6 | 0.009 | 0.002 | 0.023 | 0.001 | 0.000 | 0.000 | 31.2 | 1.9 |
| 9.8 | 0.007 | 0.002 | 0.020 | 0.001 | 0.000 | 0.000 | 34 | 2.08 |
| 10.0 | 0.008 | 0.002 | 0.023 | 0.001 | 0.000 | 0.000 | 44 | 2.72 |
| 10.2 | 0.016 | 0.005 | 0.047 | 0.002 | 0.000 | 0.000 | 61.1 | 3.79 |
| 10.4 | 0.020 | 0.007 | 0.058 | 0.002 | 0.000 | 0.000 | 73.8 | 4.6 |
| 10.6 | 0.015 | 0.005 | 0.046 | 0.002 | 0.000 | 0.000 | 83.4 | 5.23 |
| 10.8 | 0.022 | 0.009 | 0.071 | 0.002 | 0.000 | 0.000 | 104 | 6.58 |
| 11.0 | 0.028 | 0.012 | 0.098 | 0.003 | 0.000 | 0.000 | 134 | 8.51 |
| 11.2 | 0.034 | 0.015 | 0.123 | 0.003 | 0.001 | 0.000 | 157 | 10 |
| 11.4 | 0.034 | 0.017 | 0.130 | 0.003 | 0.001 | 0.000 | 159 | 10.2 |
| 11.6 | 0.025 | 0.013 | 0.099 | 0.002 | 0.000 | 0.000 | 147 | 9.54 |
| 11.8 | 0.020 | 0.012 | 0.094 | 0.002 | 0.000 | 0.000 | 147 | 9.78 |
| 12.0 | 0.026 | 0.018 | 0.137 | 0.002 | 0.001 | 0.000 | 175 | 11.8 |
| 12.2 | 0.030 | 0.023 | 0.177 | 0.003 | 0.001 | 0.000 | 213 | 14.5 |
| 12.4 | 0.030 | 0.027 | 0.211 | 0.002 | 0.001 | 0.000 | 236 | 16.4 |
| 12.6 | 0.024 | 0.028 | 0.213 | 0.002 | 0.001 | 0.000 | 227 | 16 |
| 12.8 | 0.015 | 0.022 | 0.169 | 0.001 | 0.001 | 0.000 | 186 | 13.3 |
| 13.0 | 0.008 | 0.015 | 0.113 | 0.001 | 0.000 | 0.000 | 126 | 9.11 |
| 13.2 | 0.002 | 0.007 | 0.050 | 0.000 | 0.000 | 0.000 | 68.1 | 4.99 |
| 13.4 | 0.000 | 0.002 | 0.014 | 0.000 | 0.000 | 0.000 | 27.9 | 2.07 |
| 13.6 | 0.000 | 0.000 | 0.002 | 0.000 | 0.000 | 0.000 | 8.17 | 0.613 |
| 17.2 | 0.016 | 0.000 | 0.000 | 0.000 | 0.001 | 0.000 | 125 | 2.95 |
| 17.4 | 0.204 | 0.000 | 0.002 | 0.003 | 0.007 | 0.002 | 360 | 8.5 |
| 17.6 | 0.634 | 0.001 | 0.007 | 0.011 | 0.023 | 0.005 | 632 | 15 |
| 17.8 | 0.654 | 0.001 | 0.008 | 0.015 | 0.022 | 0.005 | 743 | 17.7 |
| 18.0 | 0.541 | 0.001 | 0.006 | 0.019 | 0.015 | 0.003 | 674 | 16.1 |
| 18.2 | 0.414 | 0.001 | 0.007 | 0.018 | 0.009 | 0.003 | 540 | 13.1 |
| 18.4 | 0.302 | 0.002 | 0.012 | 0.014 | 0.006 | 0.002 | 423 | 10.5 |
| 18.6 | 0.271 | 0.002 | 0.020 | 0.013 | 0.004 | 0.001 | 341 | 8.82 |
| 18.8 | 0.199 | 0.002 | 0.021 | 0.009 | 0.003 | 0.001 | 275 | 7.41 |
| 19.0 | 0.146 | 0.002 | 0.021 | 0.006 | 0.002 | 0.001 | 234 | 6.61 |
| 19.2 | 0.160 | 0.002 | 0.027 | 0.007 | 0.002 | 0.001 | 237 | 7 |
| 19.4 | 0.196 | 0.003 | 0.041 | 0.008 | 0.002 | 0.001 | 265 | 8.11 |
| 19.6 | 0.228 | 0.003 | 0.053 | 0.008 | 0.002 | 0.001 | 274 | 8.55 |
| 19.8 | 0.169 | 0.002 | 0.043 | 0.005 | 0.001 | 0.000 | 236 | 7.49 |
| 20.0 | 0.115 | 0.001 | 0.033 | 0.003 | 0.001 | 0.000 | 176 | 5.7 |
| 20.2 | 0.084 | 0.001 | 0.026 | 0.002 | 0.000 | 0.000 | 122 | 4 |
| 20.4 | 0.048 | 0.000 | 0.016 | 0.001 | 0.000 | 0.000 | 74 | 2.47 |
| 20.6 | 0.017 | 0.000 | 0.006 | 0.000 | 0.000 | 0.000 | 35.7 | 1.2 |
| 20.8 | 0.002 | 0.000 | 0.001 | 0.000 | 0.000 | 0.000 | 12.1 | 0.412 |
| 29.2 | 0.000 | 0.000 | 0.000 | 0.000 | 0.024 | 0.000 | 2900 | 121 |
| 29.4 | 0.001 | 0.000 | 0.000 | 0.000 | 0.881 | 0.000 | 10500 | 439 |
| 29.6 | 0.007 | 0.002 | 0.000 | 0.000 | 5.891 | 0.000 | 21000 | 876 |
| 29.8 | 0.016 | 0.004 | 0.000 | 0.000 | 7.516 | 0.000 | 23100 | 960 |
| 30.0 | 0.007 | 0.001 | 0.000 | 0.000 | 1.910 | 0.000 | 13900 | 579 |
| 30.2 | 0.001 | 0.000 | 0.000 | 0.000 | 0.099 | 0.000 | 4630 | 193 |
| 30.4 | 0.000 | 0.000 | 0.000 | 0.000 | 0.001 | 0.000 | 852 | 35.5 |

The peaks at 1.5 keV are below. A peak's place in LAK is the energy that has the same share of the electrons above it.

| Phase | Binding energy (eV) | In LAK (eV) | Height (b/eV per atom) | Made of |
| --- | --- | --- | --- | --- |
| PoO2 | 0.5 ± <0.1 | 0.5 | 143 | Po s 41%, O p 21%, Po d 20%, Po p 15% |
| PoO2 | 1.8 ± <0.1 | 1.8 | 231 | Po d 57%, O p 30% |
| PoO2 | 4.7 ± 0.1 | 4.6 | 169 | Po p 60%, Po d 20%, O p 12% |
| PoO2 | 11.3 ± 0.1 | 11.4 | 161 | Po s 74%, O s 22% |
| PoO2 | 12.5 ± <0.1 | 12.5 | 236 | Po s 85%, O s 12% |
| PoO2 | 17.8 ± 0.5 | 18.3 | 743 | O s 85%, Po d 12% |
| PoO2 | 19.5 ± 0.4 | 19.9 | 275 | O s 78%, Po s 16% |
| PoO2 | 29.7 ± 0.4 | 30.1 | 23700 | Po d 100% |

## Pt3O4, a competing phase

In r²SCAN, on a 7×7×7 mesh, the Fermi level is at 6.1850 eV. The settings and the last cycles are below, and then, as a sample of VASP's projections, those of the highest filled band at the first k-point. The atoms are 8 O, 6 Pt, in that order.

```
ENCUT = 500
ISMEAR = 0
SIGMA = 0.1
METAGGA = R2SCAN
LORBIT = 1
RWIGS = 0.85 1.36

       N       E                     dE             d eps       ncg     rms          rms(c)
DAV:   6    -0.364749987116E+03   -0.21703E-04   -0.90082E-05  3808   0.773E-02    0.128E-01
DAV:   7    -0.364749994974E+03   -0.78578E-05   -0.11534E-05  2352   0.251E-02
   1 F= -.36474999E+03 E0= -.36472948E+03  d E =-.410333E-01

band    76 # energy    5.91915475 # occ.  1.99982947
ion      s     py     pz     px    dxy    dyz    dz2    dxz  x2-y2  fy3x2   fxyz   fyz2    fz3   fxz2   fzx2    fx3    tot
    1  0.000  0.018  0.002  0.018  0.000  0.000  0.000  0.000  0.000  0.000  0.000  0.000  0.000  0.000  0.000  0.000  0.039
    2  0.000  0.018  0.002  0.018  0.000  0.000  0.000  0.000  0.000  0.000  0.000  0.000  0.000  0.000  0.000  0.000  0.039
    3  0.000  0.018  0.002  0.018  0.000  0.000  0.000  0.000  0.000  0.000  0.000  0.000  0.000  0.000  0.000  0.000  0.039
    4  0.000  0.018  0.002  0.018  0.000  0.000  0.000  0.000  0.000  0.000  0.000  0.000  0.000  0.000  0.000  0.000  0.039
    5  0.000  0.018  0.002  0.018  0.000  0.000  0.000  0.000  0.000  0.000  0.000  0.000  0.000  0.000  0.000  0.000  0.039
    6  0.000  0.018  0.002  0.018  0.000  0.000  0.000  0.000  0.000  0.000  0.000  0.000  0.000  0.000  0.000  0.000  0.039
    7  0.000  0.018  0.002  0.018  0.000  0.000  0.000  0.000  0.000  0.000  0.000  0.000  0.000  0.000  0.000  0.000  0.039
    8  0.000  0.018  0.002  0.018  0.000  0.000  0.000  0.000  0.000  0.000  0.000  0.000  0.000  0.000  0.000  0.000  0.039
    9  0.000  0.000  0.006  0.000  0.000  0.051  0.000  0.000  0.000  0.000  0.000  0.000  0.001  0.000  0.000  0.000  0.058
   10  0.000  0.000  0.006  0.000  0.000  0.051  0.000  0.000  0.000  0.000  0.000  0.000  0.001  0.000  0.000  0.000  0.058
   11  0.000  0.000  0.000  0.000  0.000  0.000  0.000  0.000  0.163  0.000  0.000  0.000  0.000  0.000  0.000  0.000  0.164
   12  0.000  0.000  0.000  0.000  0.000  0.000  0.000  0.000  0.163  0.000  0.000  0.000  0.000  0.000  0.000  0.000  0.164
   13  0.000  0.000  0.006  0.000  0.000  0.000  0.000  0.051  0.000  0.000  0.000  0.000  0.001  0.000  0.000  0.000  0.058
   14  0.000  0.000  0.006  0.000  0.000  0.000  0.000  0.051  0.000  0.000  0.000  0.000  0.001  0.000  0.000  0.000  0.058
tot    0.000  0.148  0.036  0.148  0.000  0.103  0.000  0.103  0.330  0.000  0.000  0.000  0.002  0.000  0.001  0.000  0.871
```

In LAK, on a 7×7×7 mesh, the Fermi level is at 6.3957 eV. The settings and the last cycles are below, and then, as a sample of VASP's projections, those of the highest filled band at the first k-point. The atoms are 8 O, 6 Pt, in that order.

```
ENCUT = 500
ISMEAR = 0
SIGMA = 0.1
METAGGA = LAK
LORBIT = 1
RWIGS = 0.85 1.36

       N       E                     dE             d eps       ncg     rms          rms(c)
DAV:   8     0.274737306934E+03   -0.44981E-04   -0.43946E-05  3176   0.357E-02    0.158E-02
DAV:   9     0.274737315733E+03    0.87993E-05   -0.31261E-06  2221   0.230E-02
   1 F= 0.27473732E+03 E0= 0.27475942E+03  d E =-.442117E-01

band    76 # energy    6.12469008 # occ.  1.99987353
ion      s     py     pz     px    dxy    dyz    dz2    dxz  x2-y2  fy3x2   fxyz   fyz2    fz3   fxz2   fzx2    fx3    tot
    1  0.000  0.018  0.018  0.002  0.000  0.000  0.000  0.000  0.000  0.000  0.000  0.000  0.000  0.000  0.000  0.000  0.039
    2  0.000  0.018  0.018  0.002  0.000  0.000  0.000  0.000  0.000  0.000  0.000  0.000  0.000  0.000  0.000  0.000  0.039
    3  0.000  0.018  0.018  0.002  0.000  0.000  0.000  0.000  0.000  0.000  0.000  0.000  0.000  0.000  0.000  0.000  0.039
    4  0.000  0.018  0.018  0.002  0.000  0.000  0.000  0.000  0.000  0.000  0.000  0.000  0.000  0.000  0.000  0.000  0.039
    5  0.000  0.018  0.018  0.002  0.000  0.000  0.000  0.000  0.000  0.000  0.000  0.000  0.000  0.000  0.000  0.000  0.039
    6  0.000  0.018  0.018  0.002  0.000  0.000  0.000  0.000  0.000  0.000  0.000  0.000  0.000  0.000  0.000  0.000  0.039
    7  0.000  0.018  0.018  0.002  0.000  0.000  0.000  0.000  0.000  0.000  0.000  0.000  0.000  0.000  0.000  0.000  0.039
    8  0.000  0.018  0.018  0.002  0.000  0.000  0.000  0.000  0.000  0.000  0.000  0.000  0.000  0.000  0.000  0.000  0.039
    9  0.000  0.000  0.000  0.006  0.051  0.000  0.000  0.000  0.000  0.000  0.000  0.000  0.000  0.000  0.000  0.001  0.057
   10  0.000  0.000  0.000  0.006  0.051  0.000  0.000  0.000  0.000  0.000  0.000  0.000  0.000  0.000  0.000  0.001  0.057
   11  0.000  0.000  0.000  0.006  0.000  0.000  0.000  0.051  0.000  0.000  0.000  0.000  0.000  0.001  0.000  0.000  0.057
   12  0.000  0.000  0.000  0.006  0.000  0.000  0.000  0.051  0.000  0.000  0.000  0.000  0.000  0.001  0.000  0.000  0.057
   13  0.000  0.000  0.000  0.000  0.000  0.000  0.124  0.000  0.041  0.000  0.000  0.000  0.000  0.000  0.000  0.000  0.166
   14  0.000  0.000  0.000  0.000  0.000  0.000  0.124  0.000  0.041  0.000  0.000  0.000  0.000  0.000  0.000  0.000  0.166
tot    0.000  0.147  0.147  0.036  0.102  0.000  0.250  0.102  0.083  0.000  0.000  0.000  0.000  0.001  0.000  0.002  0.870
```

The filled states of r²SCAN, per eV and atom, summed from VASP's projections with a Gaussian of standard deviation 0.15 eV, and the two spectra in barns per eV and atom, are below. Rows with next to no filled states are left out.

| Binding energy (eV) | O s | O p | O d | Pt s | Pt p | Pt d | Pt f | At 1.5 keV | At 6 keV |
| --- | --- | --- | --- | --- | --- | --- | --- | --- | --- |
| -0.4 | 0.000 | 0.001 | 0.000 | 0.000 | 0.000 | 0.002 | 0.000 | 64.1 | 2.29 |
| -0.2 | 0.000 | 0.021 | 0.000 | 0.001 | 0.001 | 0.038 | 0.001 | 245 | 8.77 |
| 0.0 | 0.001 | 0.110 | 0.001 | 0.005 | 0.005 | 0.194 | 0.003 | 626 | 22.4 |
| 0.2 | 0.003 | 0.267 | 0.002 | 0.009 | 0.012 | 0.446 | 0.008 | 1140 | 40.6 |
| 0.4 | 0.004 | 0.398 | 0.003 | 0.011 | 0.014 | 0.660 | 0.012 | 1570 | 55.9 |
| 0.6 | 0.004 | 0.411 | 0.003 | 0.016 | 0.015 | 0.736 | 0.013 | 1690 | 60.3 |
| 0.8 | 0.004 | 0.319 | 0.002 | 0.016 | 0.015 | 0.606 | 0.010 | 1410 | 50.5 |
| 1.0 | 0.002 | 0.155 | 0.001 | 0.008 | 0.008 | 0.294 | 0.004 | 907 | 32.5 |
| 1.2 | 0.000 | 0.049 | 0.000 | 0.002 | 0.003 | 0.091 | 0.001 | 550 | 19.9 |
| 1.4 | 0.000 | 0.050 | 0.001 | 0.006 | 0.006 | 0.153 | 0.002 | 578 | 21 |
| 1.6 | 0.001 | 0.089 | 0.002 | 0.018 | 0.014 | 0.360 | 0.005 | 852 | 31.1 |
| 1.8 | 0.001 | 0.093 | 0.002 | 0.017 | 0.014 | 0.423 | 0.006 | 1150 | 41.9 |
| 2.0 | 0.001 | 0.113 | 0.003 | 0.020 | 0.016 | 0.508 | 0.006 | 1480 | 53.8 |
| 2.2 | 0.002 | 0.155 | 0.004 | 0.027 | 0.022 | 0.738 | 0.008 | 1890 | 68.5 |
| 2.4 | 0.002 | 0.164 | 0.005 | 0.026 | 0.022 | 0.906 | 0.008 | 2190 | 79.5 |
| 2.6 | 0.002 | 0.149 | 0.005 | 0.022 | 0.019 | 0.944 | 0.007 | 2190 | 79 |
| 2.8 | 0.002 | 0.118 | 0.004 | 0.014 | 0.013 | 0.705 | 0.005 | 1860 | 67.1 |
| 3.0 | 0.002 | 0.122 | 0.003 | 0.011 | 0.011 | 0.514 | 0.006 | 1470 | 52.9 |
| 3.2 | 0.001 | 0.146 | 0.002 | 0.012 | 0.011 | 0.425 | 0.006 | 1200 | 43.3 |
| 3.4 | 0.001 | 0.194 | 0.002 | 0.015 | 0.012 | 0.407 | 0.008 | 1030 | 37.2 |
| 3.6 | 0.001 | 0.228 | 0.001 | 0.013 | 0.012 | 0.308 | 0.010 | 875 | 31.6 |
| 3.8 | 0.002 | 0.231 | 0.001 | 0.013 | 0.011 | 0.258 | 0.010 | 755 | 27.3 |
| 4.0 | 0.003 | 0.239 | 0.001 | 0.014 | 0.012 | 0.247 | 0.011 | 696 | 25.2 |
| 4.2 | 0.003 | 0.241 | 0.001 | 0.014 | 0.015 | 0.255 | 0.010 | 650 | 23.7 |
| 4.4 | 0.002 | 0.188 | 0.001 | 0.010 | 0.015 | 0.193 | 0.007 | 597 | 21.9 |
| 4.6 | 0.002 | 0.221 | 0.001 | 0.009 | 0.024 | 0.183 | 0.008 | 604 | 22.4 |
| 4.8 | 0.003 | 0.293 | 0.001 | 0.013 | 0.036 | 0.233 | 0.011 | 727 | 27.1 |
| 5.0 | 0.004 | 0.320 | 0.001 | 0.020 | 0.040 | 0.309 | 0.012 | 940 | 35.1 |
| 5.2 | 0.004 | 0.309 | 0.001 | 0.037 | 0.038 | 0.482 | 0.011 | 1110 | 41.3 |
| 5.4 | 0.004 | 0.254 | 0.001 | 0.036 | 0.031 | 0.426 | 0.009 | 1040 | 38.6 |
| 5.6 | 0.004 | 0.243 | 0.001 | 0.015 | 0.027 | 0.235 | 0.008 | 791 | 29.4 |
| 5.8 | 0.004 | 0.237 | 0.001 | 0.008 | 0.024 | 0.183 | 0.007 | 600 | 22.2 |
| 6.0 | 0.004 | 0.226 | 0.001 | 0.008 | 0.023 | 0.174 | 0.007 | 528 | 19.5 |
| 6.2 | 0.004 | 0.244 | 0.001 | 0.009 | 0.027 | 0.183 | 0.007 | 509 | 18.9 |
| 6.4 | 0.003 | 0.213 | 0.001 | 0.009 | 0.023 | 0.160 | 0.005 | 499 | 18.5 |
| 6.6 | 0.003 | 0.229 | 0.000 | 0.013 | 0.023 | 0.174 | 0.005 | 501 | 18.7 |
| 6.8 | 0.003 | 0.234 | 0.000 | 0.016 | 0.022 | 0.181 | 0.005 | 501 | 18.8 |
| 7.0 | 0.004 | 0.217 | 0.000 | 0.021 | 0.020 | 0.159 | 0.005 | 481 | 18.1 |
| 7.2 | 0.004 | 0.206 | 0.000 | 0.023 | 0.018 | 0.151 | 0.004 | 466 | 17.6 |
| 7.4 | 0.003 | 0.187 | 0.000 | 0.022 | 0.014 | 0.145 | 0.003 | 509 | 19.1 |
| 7.6 | 0.003 | 0.248 | 0.000 | 0.028 | 0.014 | 0.210 | 0.003 | 645 | 24 |
| 7.8 | 0.002 | 0.338 | 0.001 | 0.035 | 0.012 | 0.314 | 0.003 | 821 | 30.3 |
| 8.0 | 0.002 | 0.386 | 0.001 | 0.048 | 0.009 | 0.361 | 0.003 | 920 | 34.1 |
| 8.2 | 0.001 | 0.393 | 0.001 | 0.066 | 0.007 | 0.344 | 0.002 | 850 | 31.8 |
| 8.4 | 0.001 | 0.281 | 0.000 | 0.060 | 0.006 | 0.221 | 0.001 | 603 | 22.9 |
| 8.6 | 0.000 | 0.091 | 0.000 | 0.023 | 0.002 | 0.065 | 0.000 | 302 | 11.6 |
| 8.8 | 0.000 | 0.010 | 0.000 | 0.003 | 0.000 | 0.006 | 0.000 | 99.4 | 3.87 |
| 9.0 | 0.000 | 0.000 | 0.000 | 0.000 | 0.000 | 0.000 | 0.000 | 20.4 | 0.803 |
| 19.2 | 0.012 | 0.000 | 0.000 | 0.000 | 0.001 | 0.000 | 0.000 | 117 | 2.79 |
| 19.4 | 0.184 | 0.000 | 0.000 | 0.001 | 0.012 | 0.005 | 0.004 | 364 | 8.69 |
| 19.6 | 0.669 | 0.000 | 0.000 | 0.003 | 0.040 | 0.026 | 0.014 | 690 | 16.5 |
| 19.8 | 0.781 | 0.001 | 0.000 | 0.006 | 0.038 | 0.046 | 0.014 | 878 | 21.1 |
| 20.0 | 0.616 | 0.001 | 0.000 | 0.013 | 0.022 | 0.047 | 0.008 | 888 | 21.6 |
| 20.2 | 0.648 | 0.001 | 0.000 | 0.024 | 0.018 | 0.052 | 0.006 | 825 | 20.3 |
| 20.4 | 0.553 | 0.000 | 0.000 | 0.027 | 0.011 | 0.046 | 0.004 | 693 | 17.2 |
| 20.6 | 0.334 | 0.000 | 0.000 | 0.022 | 0.005 | 0.025 | 0.002 | 489 | 12.2 |
| 20.8 | 0.196 | 0.000 | 0.000 | 0.017 | 0.002 | 0.012 | 0.001 | 290 | 7.3 |
| 21.0 | 0.078 | 0.000 | 0.000 | 0.008 | 0.001 | 0.004 | 0.000 | 142 | 3.59 |
| 21.2 | 0.017 | 0.000 | 0.000 | 0.002 | 0.000 | 0.001 | 0.000 | 53 | 1.35 |
| 21.4 | 0.001 | 0.000 | 0.000 | 0.000 | 0.000 | 0.000 | 0.000 | 14 | 0.36 |

The peaks at 1.5 keV are below. A peak's place in LAK is the energy that has the same share of the electrons above it.

| Phase | Binding energy (eV) | In LAK (eV) | Height (b/eV per atom) | Made of |
| --- | --- | --- | --- | --- |
| Pt3O4 | 0.6 ± <0.1 | 0.6 | 1690 | Pt d 96% |
| Pt3O4 | 2.5 ± <0.1 | 2.5 | 2240 | Pt d 97% |
| Pt3O4 | 5.2 ± <0.1 | 5.2 | 1110 | Pt d 91% |
| Pt3O4 | 8.0 ± 0.1 | 7.9 | 920 | Pt d 90% |
| Pt3O4 | 19.9 ± 0.5 | 20.4 | 898 | O s 82%, Pt d 12% |

## Pt, a competing phase

In r²SCAN, on a 16×16×16 mesh, the Fermi level is at 10.3600 eV. The settings and the last cycles are below, and then, as a sample of VASP's projections, those of the highest filled band at the first k-point. The atoms are 1 Pt, in that order.

```
ENCUT = 500
ISMEAR = 0
SIGMA = 0.1
METAGGA = R2SCAN
LORBIT = 1
RWIGS = 1.36

       N       E                     dE             d eps       ncg     rms          rms(c)
DAV:   6    -0.514091434637E+02   -0.25236E-05   -0.11953E-06  4888   0.106E-02    0.249E-03
DAV:   7    -0.514091434749E+02   -0.11229E-07   -0.21404E-08  2544   0.178E-03
   1 F= -.51409143E+02 E0= -.51403674E+02  d E =-.109390E-01

band    10 # energy    8.64477934 # occ.  2.00000000
ion      s     py     pz     px    dxy    dyz    dz2    dxz  x2-y2  fy3x2   fxyz   fyz2    fz3   fxz2   fzx2    fx3    tot
    1  0.000  0.000  0.000  0.000  0.000  0.000  0.935  0.000  0.000  0.000  0.000  0.000  0.000  0.000  0.000  0.000  0.935
```

In LAK, on a 16×16×16 mesh, the Fermi level is at 10.6471 eV. The settings and the last cycles are below, and then, as a sample of VASP's projections, those of the highest filled band at the first k-point. The atoms are 1 Pt, in that order.

```
ENCUT = 500
ISMEAR = 0
SIGMA = 0.1
METAGGA = LAK
LORBIT = 1
RWIGS = 1.36

       N       E                     dE             d eps       ncg     rms          rms(c)
DAV:   6     0.537879431527E+02   -0.30224E-05   -0.19317E-06  5856   0.161E-02    0.739E-03
DAV:   7     0.537879425274E+02   -0.62534E-06   -0.58268E-07  3816   0.812E-03
   1 F= 0.53787943E+02 E0= 0.53793483E+02  d E =-.110819E-01

band    10 # energy    8.88634429 # occ.  2.00000000
ion      s     py     pz     px    dxy    dyz    dz2    dxz  x2-y2  fy3x2   fxyz   fyz2    fz3   fxz2   fzx2    fx3    tot
    1  0.000  0.000  0.000  0.000  0.000  0.000  0.000  0.000  0.935  0.000  0.000  0.000  0.000  0.000  0.000  0.000  0.935
```

The filled states of r²SCAN, per eV and atom, summed from VASP's projections with a Gaussian of standard deviation 0.15 eV, and the two spectra in barns per eV and atom, are below. Rows with next to no filled states are left out.

| Binding energy (eV) | Pt s | Pt p | Pt d | Pt f | At 1.5 keV | At 6 keV |
| --- | --- | --- | --- | --- | --- | --- |
| -0.4 | 0.000 | 0.000 | 0.015 | 0.000 | 324 | 11.6 |
| -0.2 | 0.002 | 0.002 | 0.230 | 0.001 | 1060 | 38.3 |
| 0.0 | 0.008 | 0.011 | 0.958 | 0.004 | 2170 | 77.9 |
| 0.2 | 0.013 | 0.023 | 1.392 | 0.007 | 2950 | 106 |
| 0.4 | 0.010 | 0.021 | 1.180 | 0.008 | 3070 | 111 |
| 0.6 | 0.006 | 0.018 | 1.146 | 0.008 | 2840 | 102 |
| 0.8 | 0.006 | 0.018 | 0.975 | 0.008 | 2500 | 90 |
| 1.0 | 0.007 | 0.023 | 0.685 | 0.006 | 2340 | 84.7 |
| 1.2 | 0.010 | 0.032 | 1.039 | 0.010 | 2550 | 92.6 |
| 1.4 | 0.011 | 0.041 | 1.200 | 0.012 | 2720 | 98.7 |
| 1.6 | 0.007 | 0.030 | 0.917 | 0.009 | 2650 | 96.1 |
| 1.8 | 0.008 | 0.021 | 0.934 | 0.009 | 2750 | 99.5 |
| 2.0 | 0.015 | 0.042 | 1.303 | 0.014 | 3030 | 110 |
| 2.2 | 0.019 | 0.061 | 1.262 | 0.013 | 3050 | 112 |
| 2.4 | 0.019 | 0.062 | 0.995 | 0.010 | 2770 | 101 |
| 2.6 | 0.012 | 0.045 | 0.915 | 0.009 | 2500 | 91.6 |
| 2.8 | 0.007 | 0.045 | 0.868 | 0.007 | 2460 | 90 |
| 3.0 | 0.013 | 0.055 | 0.943 | 0.008 | 2730 | 100 |
| 3.2 | 0.028 | 0.067 | 1.226 | 0.010 | 3310 | 122 |
| 3.4 | 0.035 | 0.087 | 1.611 | 0.012 | 3880 | 143 |
| 3.6 | 0.031 | 0.095 | 1.671 | 0.011 | 4000 | 147 |
| 3.8 | 0.025 | 0.072 | 1.320 | 0.009 | 3680 | 135 |
| 4.0 | 0.029 | 0.071 | 1.242 | 0.009 | 3330 | 123 |
| 4.2 | 0.028 | 0.068 | 1.166 | 0.009 | 3080 | 113 |
| 4.4 | 0.022 | 0.056 | 1.062 | 0.009 | 2890 | 106 |
| 4.6 | 0.015 | 0.057 | 1.073 | 0.009 | 2740 | 101 |
| 4.8 | 0.011 | 0.055 | 0.970 | 0.008 | 2570 | 94.4 |
| 5.0 | 0.011 | 0.058 | 0.905 | 0.006 | 2360 | 86.7 |
| 5.2 | 0.011 | 0.051 | 0.794 | 0.005 | 2140 | 79 |
| 5.4 | 0.018 | 0.043 | 0.707 | 0.004 | 2020 | 74.5 |
| 5.6 | 0.033 | 0.042 | 0.755 | 0.005 | 2040 | 75.7 |
| 5.8 | 0.048 | 0.037 | 0.799 | 0.005 | 2170 | 80.8 |
| 6.0 | 0.074 | 0.039 | 0.884 | 0.005 | 2300 | 86.4 |
| 6.2 | 0.100 | 0.039 | 0.894 | 0.004 | 2350 | 89.2 |
| 6.4 | 0.127 | 0.039 | 0.853 | 0.004 | 2250 | 86.5 |
| 6.6 | 0.149 | 0.038 | 0.753 | 0.003 | 1970 | 77 |
| 6.8 | 0.143 | 0.032 | 0.518 | 0.002 | 1560 | 62.4 |
| 7.0 | 0.147 | 0.028 | 0.366 | 0.001 | 1150 | 47.7 |
| 7.2 | 0.144 | 0.024 | 0.248 | 0.001 | 816 | 35.2 |
| 7.4 | 0.112 | 0.017 | 0.152 | 0.000 | 536 | 24.2 |
| 7.6 | 0.081 | 0.013 | 0.063 | 0.000 | 325 | 15.8 |
| 7.8 | 0.088 | 0.014 | 0.031 | 0.000 | 198 | 10.7 |
| 8.0 | 0.069 | 0.011 | 0.017 | 0.000 | 128 | 7.63 |
| 8.2 | 0.043 | 0.006 | 0.007 | 0.000 | 89.5 | 5.69 |
| 8.4 | 0.053 | 0.007 | 0.006 | 0.000 | 74.4 | 4.99 |
| 8.6 | 0.060 | 0.007 | 0.005 | 0.000 | 66.5 | 4.6 |
| 8.8 | 0.040 | 0.004 | 0.003 | 0.000 | 54.6 | 3.86 |
| 9.0 | 0.035 | 0.003 | 0.001 | 0.000 | 45 | 3.26 |
| 9.2 | 0.040 | 0.003 | 0.001 | 0.000 | 40.4 | 2.99 |
| 9.4 | 0.036 | 0.002 | 0.001 | 0.000 | 35.1 | 2.62 |
| 9.6 | 0.023 | 0.001 | 0.000 | 0.000 | 28.5 | 2.15 |
| 9.8 | 0.027 | 0.001 | 0.000 | 0.000 | 23.2 | 1.77 |
| 10.0 | 0.018 | 0.001 | 0.000 | 0.000 | 17.6 | 1.35 |
| 10.2 | 0.011 | 0.000 | 0.000 | 0.000 | 11 | 0.848 |

The peaks at 1.5 keV are below. A peak's place in LAK is the energy that has the same share of the electrons above it.

| Phase | Binding energy (eV) | In LAK (eV) | Height (b/eV per atom) | Made of |
| --- | --- | --- | --- | --- |
| Pt | 0.3 ± <0.1 | 0.3 | 3080 | Pt d 99% |
| Pt | 2.1 ± <0.1 | 2.1 | 3090 | Pt d 98% |
| Pt | 3.5 ± <0.1 | 3.5 | 4010 | Pt d 97% |
| Pt | 6.2 ± <0.1 | 6.2 | 2350 | Pt d 94% |

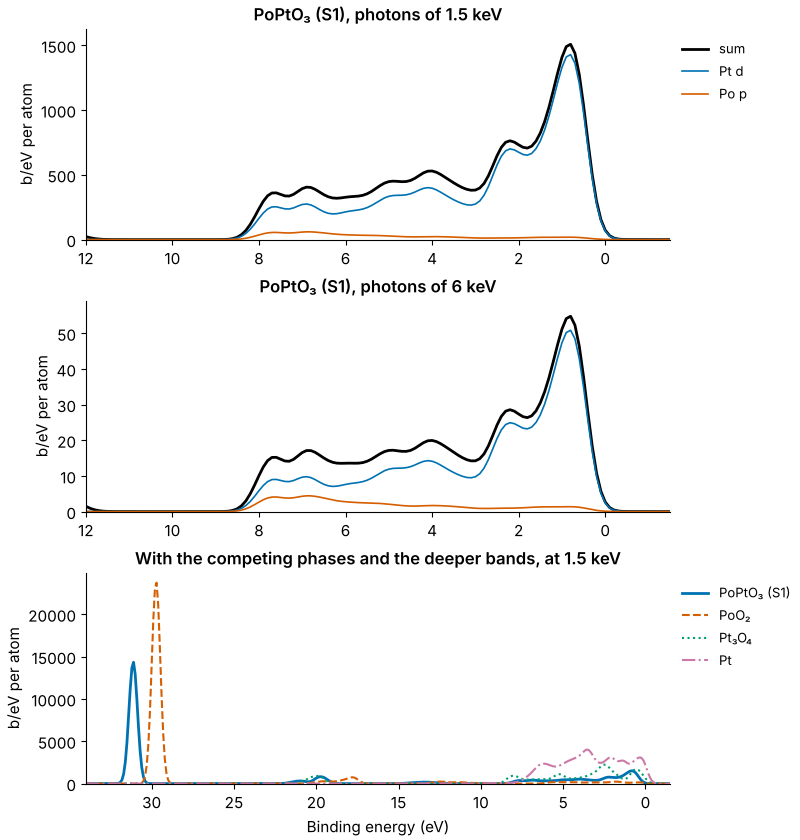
The valence photoemission of PoPtO3 (S1) in r²SCAN without spin–orbit coupling, by orbital at two photon energies, and beside its competing phases. Each crystal's energies are counted from its own valence top, or Fermi level if it has no gap, and lines are drawn 0.6 eV wide. The first two panels are scaled to the upper band, so a deeper peak may run off them.

## Wall times

Each is the whole time from the start to the converged result. Like runs can differ several times over from one machine to another.

```
VASP, r²SCAN, valence states, PoPtO3 (S1), 20 atoms, 500 eV, 6×5×3 k-points: 4.5 min on 16 virtual CPU cores (AMD EPYC)
VASP, LAK, valence states, PoPtO3 (S1), 20 atoms, 500 eV, 6×5×3 k-points: 4.7 min on 16 virtual CPU cores (Intel(R) Xeon(R) Processor)
VASP, r²SCAN, valence states, PoO2, 24 atoms, 500 eV, 5×5×3 k-points: 3.9 min on 16 virtual CPU cores (AMD EPYC)
VASP, LAK, valence states, PoO2, 24 atoms, 500 eV, 5×5×3 k-points: 4.9 min on 16 virtual CPU cores (AMD EPYC)
VASP, r²SCAN, valence states, Pt3O4, 14 atoms, 500 eV, 7×7×7 k-points: 1.2 min on 16 virtual CPU cores (AMD EPYC)
VASP, LAK, valence states, Pt3O4, 14 atoms, 500 eV, 7×7×7 k-points: 1.9 min on 16 virtual CPU cores (AMD EPYC)
VASP, r²SCAN, valence states, Pt, 1 atoms, 500 eV, 16×16×16 k-points: 0.33 min on 16 virtual CPU cores (Intel(R) Xeon(R) Processor)
VASP, LAK, valence states, Pt, 1 atoms, 500 eV, 16×16×16 k-points: 0.33 min on 16 virtual CPU cores (Intel(R) Xeon(R) Processor)
```
